# The electronic structure of BaSr2Br3Cl3, state by state (part 1 of 2)

The nominal charges in BaSr2Br3Cl3 are Ba +2, Sr +2, Br -1 and Cl -1. A search with a learned interatomic potential found its low states, of which a few were chosen to stand for the rest. The states were relaxed in DFT (VASP 6.6.1, r²SCAN+rVV10, PAW, a cutoff of 600 eV, no spin-orbit coupling and no U), keeping their symmetry. They were picked by the potential's energies, as the lowest states of the close polymorphs and of some unlike ones, with samples of the orderings, so some low states are left out. The relaxations used a coarser k-mesh than the final energies and bands. A structure is given by its space group, its conventional cell in Å and degrees, and one atom of each site, with its Wyckoff position and fractional coordinates. Wave vectors and meshes refer to the primitive cell that was calculated, which isn't always the one printed. An atom's neighbours are those within 1.2 times the distance of its nearest, with each distance scaled by the two atoms' covalent radii, and any within the sum of those radii.

F1-1, one ordering of polymorph F1, has 36 atoms in the cell that was calculated.
Its relaxation, from the learned potential's structure, with the volume in Å³/atom, the pressure in GPa, the largest force in eV/Å and the energy in meV/atom above the last step's:
27.971 +0.64 0.027 +0.80
28.534 -0.15 0.028 +0.18
28.379 +0.03 0.011 0.00
Relaxed:
P-1; a 9.198, b 10.333, c 12.229, α 110.3, β 100.2, γ 102.7
Ba 2i 0.384 0.374 0.119
Ba 2i 0.719 0.375 0.453
Sr 2i 0.640 0.125 0.868
Sr 2i 0.702 0.884 0.467
Sr 2i 0.947 0.624 0.212
Sr 2i 0.965 0.119 0.201
Br 2i 0.619 0.162 0.146
Br 2i 0.321 0.674 0.295
Br 2i 0.004 0.330 0.031
Br 2i 0.711 0.834 0.185
Br 2i 0.953 0.167 0.480
Br 2i 0.665 0.678 0.631
Cl 2i 0.682 0.581 0.323
Cl 2i 0.196 0.058 0.058
Cl 2i 0.127 0.932 0.276
Cl 2i 0.664 0.430 0.016
Cl 2i 0.012 0.571 0.664
Cl 2i 0.527 0.058 0.389
Ba has 9 Br/Cl at 3.08–3.46 Å; Sr has 9 Br/Cl at 2.94–3.50 Å.
By those neighbours, the Ba polyhedra share edges and faces with one another and form sheets; the Sr polyhedra share corners, edges and faces with one another and form a three-dimensional network. All the bonds between cations and anions together form a three-dimensional network.

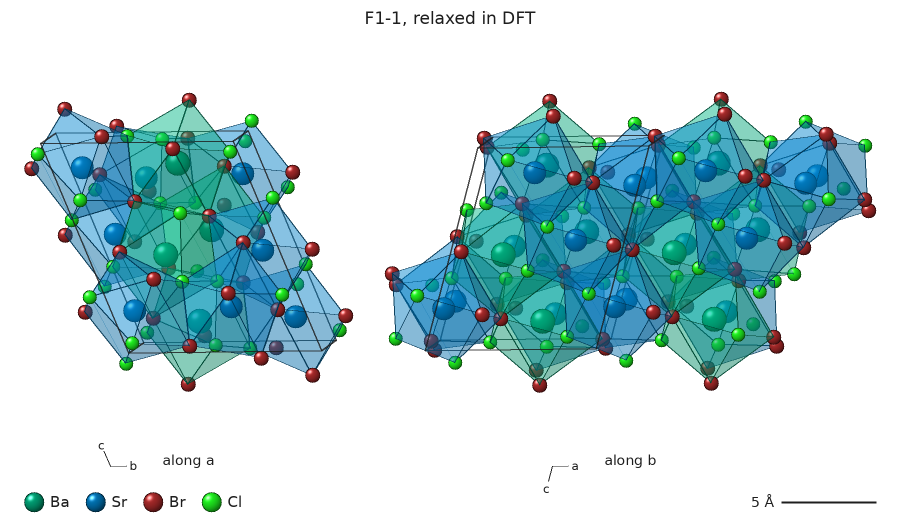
F1-1, relaxed in DFT, seen along a (left) and along b (right), with its conventional cell outlined. Polyhedra are drawn round Ba and Sr.

Volume 28.38 Å³/atom. Energy 0.0 meV/atom above DFT's lowest, where the learned potential had 0.0 above its own lowest of these.
On the final k-mesh, 3×3×2, the largest force is 0.013 eV/Å.
The gap is 5.03 eV, and direct.
The valence top lies at k = (0.000, 0.000, 0.000) in the calculated cell's axes, and is 81% Br p and 16% Cl p. Its inverse masses along x, y and z are 0.35, 1.61 and 0.67 per electron mass.
The conduction bottom lies at k = (0.000, 0.000, 0.000) in the calculated cell's axes, and is 56% Sr d, 24% Ba d, 10% Br d, 4% Cl s and 3% Sr s. Its inverse masses along x, y and z are 1.75, 1.63 and 1.71 per electron mass.
The relaxation and the bands in r²SCAN+rVV10 took 14.05 CPU core-hours.
In our DFT code, on that code's own k-mesh, r²SCAN without rVV10 gives a gap of 5.08 eV and the hybrid with 30.0% exact exchange 7.12 eV. That share is 1/ε∞, with ε∞ = 3.34 from r²SCAN's linear response for this state. Adding the shift gives 7.07 eV.
The density of states per eV and atom, smeared by 0.1 eV, against the energy in eV from the valence top. An orbital's share counts only what lies in the atoms' spheres. Energies with no states are left out. Columns: total, Cl p, Br p, Sr d.
-3.0: 0.18 0.04 0.02 0.00
-2.8: 1.00 0.22 0.13 0.01
-2.6: 1.39 0.32 0.18 0.02
-2.4: 1.33 0.33 0.17 0.02
-2.2: 1.66 0.43 0.19 0.02
-2.0: 1.27 0.35 0.14 0.02
-1.8: 1.26 0.31 0.20 0.01
-1.6: 1.39 0.35 0.23 0.02
-1.4: 0.78 0.16 0.18 0.01
-1.2: 1.10 0.13 0.42 0.01
-1.0: 1.60 0.19 0.63 0.02
-0.8: 2.04 0.26 0.82 0.02
-0.6: 2.05 0.28 0.83 0.02
-0.4: 1.78 0.23 0.77 0.01
-0.2: 1.00 0.12 0.47 0.01
0.0: 0.16 0.02 0.08 0.00
5.0: 0.01 0.00 0.00 0.00
5.2: 0.02 0.00 0.00 0.00
5.4: 0.10 0.00 0.00 0.02
5.6: 0.16 0.00 0.00 0.03
5.8: 0.37 0.00 0.01 0.06
6.0: 0.57 0.00 0.01 0.10

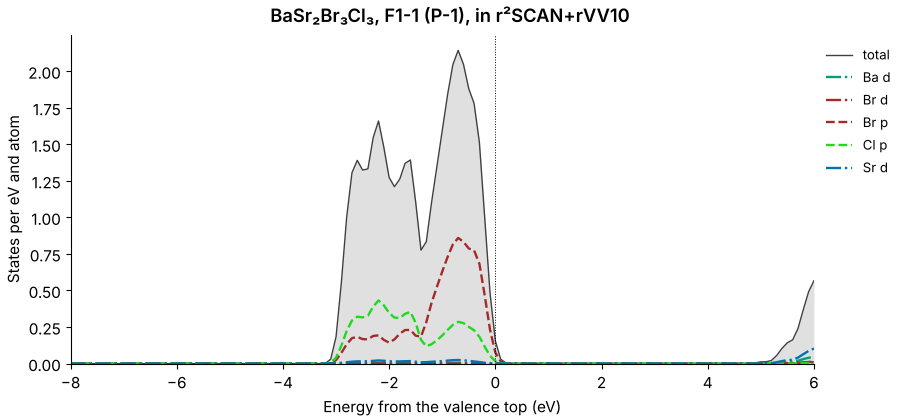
Density of states of F1-1, smeared by 0.1 eV. The gap on the k-mesh is 5.03 eV. The valence top has most weight on Br p, and the conduction bottom on Sr d. No bands along a path were calculated for this cell of 36 atoms.

F1-100, an ordering of polymorph F1, has 36 atoms in the cell that was calculated.
Its relaxation, from the learned potential's structure, with the volume in Å³/atom, the pressure in GPa, the largest force in eV/Å and the energy in meV/atom above the last step's:
28.072 +0.63 0.037 +0.80
28.637 -0.15 0.042 +0.24
28.470 +0.02 0.007 0.00
Relaxed:
P1; a 9.185, b 10.361, c 12.239, α 109.7, β 99.9, γ 103.6
Ba 0.703 0.879 0.462
Ba 0.371 0.876 0.129
Ba 0.964 0.122 0.207
Ba 0.281 0.624 0.547
Sr 0.632 0.129 0.866
Sr 0.942 0.623 0.210
Sr 0.304 0.124 0.537
Sr 0.055 0.378 0.789
Sr 0.035 0.878 0.795
Sr 0.384 0.374 0.117
Sr 0.613 0.605 0.874
Sr 0.720 0.386 0.456
Br 0.782 0.921 0.934
Br 0.616 0.174 0.143
Br 0.322 0.665 0.291
Br 0.009 0.336 0.037
Br 0.291 0.169 0.815
Br 0.991 0.667 0.966
Br 0.678 0.330 0.705
Br 0.368 0.831 0.845
Br 0.964 0.180 0.492
Br 0.662 0.666 0.628
Br 0.342 0.328 0.366
Br 0.049 0.833 0.523
Cl 0.672 0.561 0.314
Cl 0.197 0.068 0.052
Cl 0.133 0.929 0.284
Cl 0.658 0.433 0.014
Cl 0.348 0.560 0.982
Cl 0.876 0.074 0.732
Cl 0.327 0.427 0.682
Cl 0.003 0.564 0.658
Cl 0.541 0.083 0.395
Cl 0.469 0.944 0.611
Cl 0.980 0.438 0.345
Cl 0.716 0.827 0.188
Ba has 9 Br/Cl at 3.06–3.52 Å; Sr has 7 or 9 Br/Cl at 2.90–3.53 Å (uncounted ones from 3.56).
By those neighbours, the Ba polyhedra share corners, edges and faces with one another and form a three-dimensional network; the Sr polyhedra share corners, edges and faces with one another and form a three-dimensional network. All the bonds between cations and anions together form a three-dimensional network.

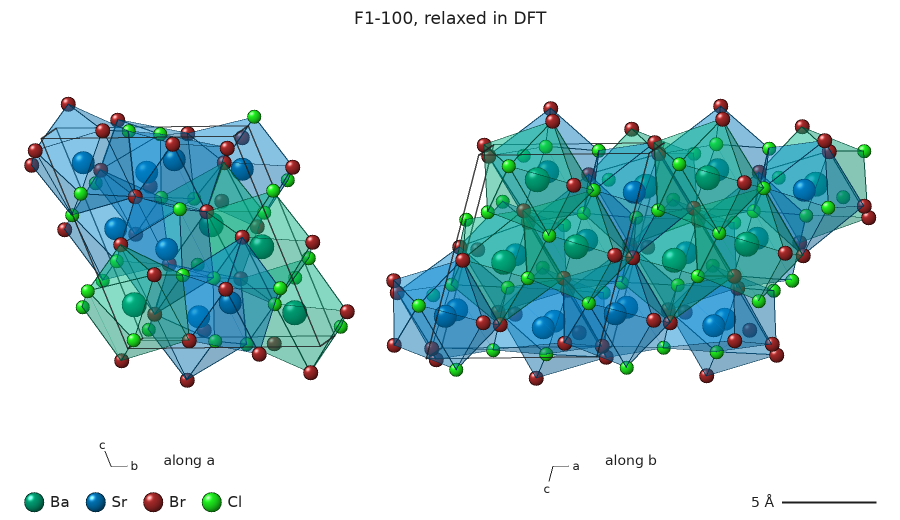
F1-100, relaxed in DFT, seen along a (left) and along b (right), with its conventional cell outlined. Polyhedra are drawn round Ba and Sr.

Volume 28.47 Å³/atom. Energy +7.4 meV/atom above DFT's lowest, where the learned potential had +7.2 above its own lowest of these.
On the final k-mesh, 3×3×2, the largest force is 0.014 eV/Å.
The gap is 5.06 eV, and direct.
The valence top lies at k = (0.000, 0.000, 0.000) in the calculated cell's axes, and is 83% Br p and 14% Cl p. Its inverse masses along x, y and z are 0.26, 1.28 and 0.78 per electron mass.
The conduction bottom lies at k = (0.000, 0.000, 0.000) in the calculated cell's axes, and is 56% Sr d, 23% Ba d, 10% Br d, 4% Sr s and 4% Cl s. Its inverse masses along x, y and z are 1.73, 1.64 and 1.67 per electron mass.
The relaxation and the bands in r²SCAN+rVV10 took 18.33 CPU core-hours.
In our DFT code, on that code's own k-mesh, r²SCAN without rVV10 gives a gap of 5.11 eV and the hybrid with 30.0% exact exchange 7.15 eV. That share is 1/ε∞, with ε∞ = 3.34 from r²SCAN's linear response for F1-1. Adding the shift gives 7.10 eV.
The density of states per eV and atom, smeared by 0.1 eV, against the energy in eV from the valence top. An orbital's share counts only what lies in the atoms' spheres. Energies with no states are left out. Columns: total, Cl p, Br p, Sr d.
-3.0: 0.15 0.03 0.02 0.00
-2.8: 0.95 0.21 0.13 0.01
-2.6: 1.35 0.31 0.19 0.01
-2.4: 1.34 0.32 0.18 0.02
-2.2: 1.58 0.39 0.21 0.02
-2.0: 1.32 0.34 0.18 0.02
-1.8: 1.28 0.31 0.21 0.02
-1.6: 1.38 0.34 0.24 0.02
-1.4: 0.95 0.20 0.22 0.01
-1.2: 1.15 0.18 0.37 0.01
-1.0: 1.66 0.25 0.59 0.02
-0.8: 1.91 0.26 0.74 0.02
-0.6: 1.96 0.26 0.80 0.02
-0.4: 1.66 0.21 0.73 0.02
-0.2: 1.05 0.11 0.51 0.01
0.0: 0.29 0.02 0.15 0.00
0.2: 0.01 0.00 0.00 0.00
5.0: 0.01 0.00 0.00 0.00
5.2: 0.02 0.00 0.00 0.00
5.4: 0.10 0.00 0.00 0.02
5.6: 0.17 0.00 0.00 0.03
5.8: 0.38 0.00 0.01 0.07
6.0: 0.61 0.01 0.01 0.11

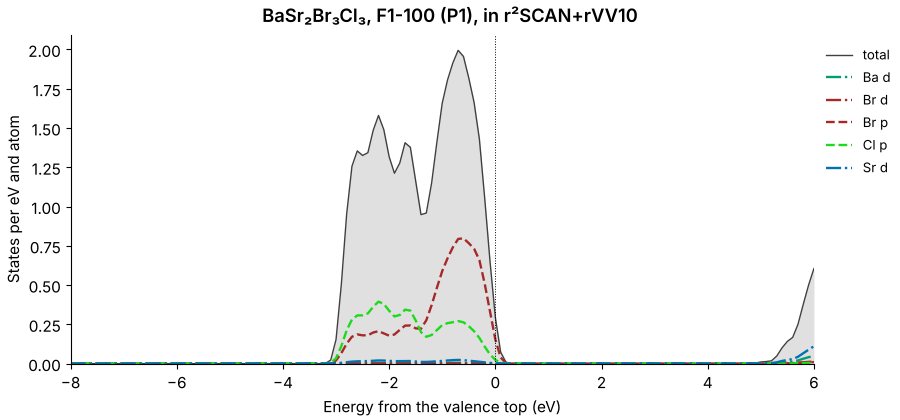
Density of states of F1-100, smeared by 0.1 eV. The gap on the k-mesh is 5.06 eV. The valence top has most weight on Br p, and the conduction bottom on Sr d. No bands along a path were calculated for this cell of 36 atoms.

F1-1030, an ordering of polymorph F1, has 36 atoms in the cell that was calculated.
Relaxed:
P1; a 9.173, b 10.421, c 12.294, α 110.4, β 99.4, γ 103.1
Ba 0.630 0.124 0.869
Ba 0.955 0.622 0.207
Ba 0.300 0.127 0.537
Ba 0.028 0.874 0.793
Sr 0.711 0.893 0.465
Sr 0.375 0.879 0.135
Sr 0.047 0.381 0.784
Sr 0.952 0.104 0.205
Sr 0.376 0.402 0.127
Sr 0.611 0.616 0.875
Sr 0.720 0.369 0.463
Sr 0.294 0.622 0.549
Br 0.673 0.570 0.331
Br 0.211 0.083 0.068
Br 0.002 0.422 0.346
Br 0.629 0.167 0.156
Br 0.006 0.330 0.022
Br 0.707 0.826 0.186
Br 0.282 0.178 0.816
Br 0.983 0.665 0.954
Br 0.378 0.826 0.850
Br 0.659 0.665 0.641
Br 0.358 0.338 0.381
Br 0.046 0.829 0.514
Cl 0.136 0.934 0.270
Cl 0.642 0.437 0.012
Cl 0.337 0.574 0.985
Cl 0.867 0.073 0.716
Cl 0.794 0.928 0.948
Cl 0.321 0.440 0.685
Cl 0.010 0.557 0.646
Cl 0.541 0.064 0.390
Cl 0.466 0.920 0.599
Cl 0.324 0.672 0.290
Cl 0.678 0.334 0.700
Cl 0.948 0.162 0.476
Ba has 9 Br/Cl at 3.05–3.50 Å; Sr has 7 to 9 Br/Cl at 2.90–3.62 Å (uncounted ones from 3.58).
By those neighbours, the Ba polyhedra share corners, edges and faces with one another and form a three-dimensional network; the Sr polyhedra share corners, edges and faces with one another and form a three-dimensional network. All the bonds between cations and anions together form a three-dimensional network.
Volume 28.73 Å³/atom. Energy +22.8 meV/atom above DFT's lowest, where the learned potential had +21.9 above its own lowest of these.
On the final k-mesh, 3×3×2, the largest force is 0.019 eV/Å.
The gap is 5.03 eV, and direct.
The valence top lies at k = (0.000, 0.000, 0.000) in the calculated cell's axes, and is 91% Br p and 6% Cl p. Its inverse masses along x, y and z are 0.90, 0.15 and 0.26 per electron mass.
The conduction bottom lies at k = (0.000, 0.000, 0.000) in the calculated cell's axes, and is 57% Sr d, 23% Ba d, 9% Br d and 4% Sr s. Its inverse masses along x, y and z are 1.65, 1.61 and 1.56 per electron mass.
The relaxation and the bands in r²SCAN+rVV10 took 17.65 CPU core-hours.
In our DFT code, on that code's own k-mesh, r²SCAN without rVV10 gives a gap of 5.07 eV and the hybrid with 30.0% exact exchange 7.10 eV. That share is 1/ε∞, with ε∞ = 3.34 from r²SCAN's linear response for F1-1. Adding the shift gives 7.05 eV.

F1-1777, an ordering of polymorph F1, has 36 atoms in the cell that was calculated.
Relaxed:
P1; a 9.170, b 10.447, c 12.224, α 110.2, β 99.5, γ 102.7
Ba 0.048 0.372 0.801
Ba 0.960 0.117 0.196
Ba 0.382 0.372 0.123
Ba 0.286 0.626 0.540
Sr 0.616 0.102 0.867
Sr 0.703 0.889 0.466
Sr 0.952 0.642 0.219
Sr 0.300 0.116 0.533
Sr 0.374 0.882 0.131
Sr 0.044 0.895 0.800
Sr 0.625 0.623 0.878
Sr 0.696 0.384 0.457
Br 0.674 0.424 0.010
Br 0.329 0.425 0.680
Br 0.999 0.575 0.659
Br 0.970 0.432 0.339
Br 0.320 0.677 0.292
Br 0.714 0.828 0.187
Br 0.997 0.676 0.978
Br 0.671 0.326 0.695
Br 0.377 0.828 0.849
Br 0.956 0.167 0.486
Br 0.656 0.674 0.632
Br 0.045 0.840 0.519
Cl 0.675 0.581 0.328
Cl 0.204 0.056 0.054
Cl 0.143 0.938 0.280
Cl 0.359 0.579 0.990
Cl 0.859 0.060 0.727
Cl 0.794 0.923 0.933
Cl 0.539 0.073 0.386
Cl 0.468 0.941 0.606
Cl 0.609 0.151 0.132
Cl 0.023 0.321 0.039
Cl 0.289 0.158 0.814
Cl 0.348 0.331 0.367
Ba has 8 or 9 Br/Cl at 3.05–3.55 Å (uncounted ones from 3.59); Sr has 8 or 9 Br/Cl at 2.90–3.69 Å (uncounted ones from 3.51).
By those neighbours, the Ba polyhedra share corners, edges and faces with one another and form sheets; the Sr polyhedra share corners, edges and faces with one another and form a three-dimensional network. All the bonds between cations and anions together form a three-dimensional network.
Volume 28.74 Å³/atom. Energy +31.0 meV/atom above DFT's lowest, where the learned potential had +30.1 above its own lowest of these.
On the final k-mesh, 3×3×2, the largest force is 0.020 eV/Å.
The gap is 4.92 eV, and direct.
The valence top lies at k = (0.000, 0.000, 0.000) in the calculated cell's axes, and is 94% Br p. Its inverse masses along x, y and z are 1.34, 0.06 and 0.07 per electron mass.
The conduction bottom lies at k = (0.000, 0.000, 0.000) in the calculated cell's axes, and is 57% Sr d, 22% Ba d, 9% Br d, 5% Sr s and 3% Cl s. Its inverse masses along x, y and z are 1.62, 1.61 and 1.58 per electron mass.
The relaxation and the bands in r²SCAN+rVV10 took 18.15 CPU core-hours.
In our DFT code, on that code's own k-mesh, r²SCAN without rVV10 gives a gap of 4.97 eV and the hybrid with 30.0% exact exchange 6.99 eV. That share is 1/ε∞, with ε∞ = 3.34 from r²SCAN's linear response for F1-1. Adding the shift gives 6.94 eV.

F1-22, an ordering of polymorph F1, has 36 atoms in the cell that was calculated.
Its relaxation, from the learned potential's structure, with the volume in Å³/atom, the pressure in GPa, the largest force in eV/Å and the energy in meV/atom above the last step's:
27.974 +0.64 0.034 +0.81
28.537 -0.17 0.034 +0.19
28.379 +0.03 0.017 0.00
Relaxed:
P1; a 9.198, b 10.329, c 12.231, α 110.1, β 100.2, γ 102.8
Ba 0.634 0.123 0.868
Ba 0.949 0.626 0.214
Ba 0.384 0.376 0.120
Ba 0.283 0.623 0.547
Sr 0.703 0.882 0.465
Sr 0.304 0.125 0.535
Sr 0.366 0.880 0.133
Sr 0.054 0.377 0.785
Sr 0.966 0.117 0.202
Sr 0.028 0.874 0.798
Sr 0.612 0.624 0.878
Sr 0.722 0.376 0.455
Br 0.621 0.168 0.153
Br 0.331 0.677 0.296
Br 0.005 0.326 0.031
Br 0.710 0.833 0.187
Br 0.280 0.166 0.812
Br 0.989 0.668 0.959
Br 0.678 0.334 0.700
Br 0.375 0.830 0.852
Br 0.957 0.169 0.483
Br 0.665 0.673 0.638
Br 0.346 0.326 0.373
Br 0.048 0.835 0.521
Cl 0.679 0.572 0.332
Cl 0.195 0.059 0.056
Cl 0.138 0.942 0.278
Cl 0.653 0.440 0.009
Cl 0.340 0.575 0.983
Cl 0.873 0.065 0.721
Cl 0.800 0.928 0.946
Cl 0.326 0.427 0.684
Cl 0.005 0.564 0.654
Cl 0.539 0.069 0.391
Cl 0.467 0.936 0.601
Cl 0.985 0.420 0.343
Ba has 9 Br/Cl at 3.05–3.47 Å; Sr has 9 Br/Cl at 2.92–3.51 Å.
By those neighbours, the Ba polyhedra share corners, edges and faces with one another and form sheets; the Sr polyhedra share corners, edges and faces with one another and form a three-dimensional network. All the bonds between cations and anions together form a three-dimensional network.

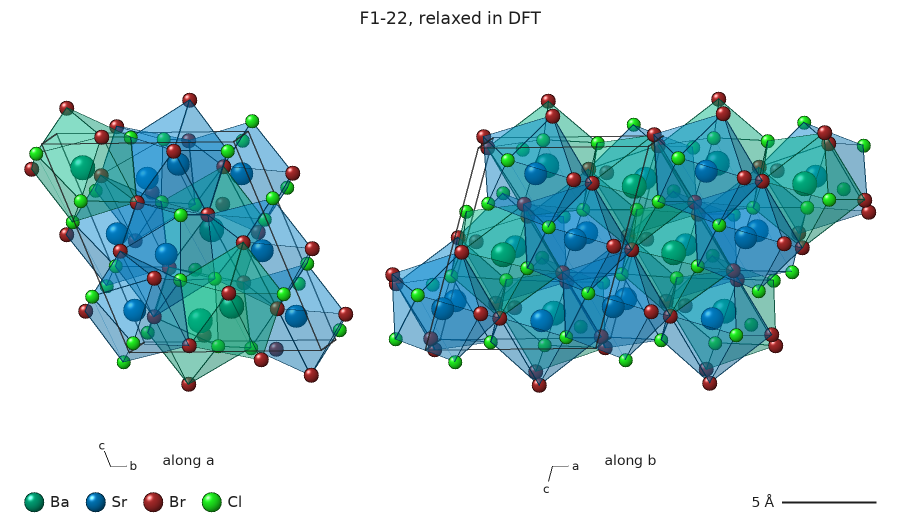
F1-22, relaxed in DFT, seen along a (left) and along b (right), with its conventional cell outlined. Polyhedra are drawn round Ba and Sr.

Volume 28.38 Å³/atom. Energy +0.7 meV/atom above DFT's lowest, where the learned potential had +0.7 above its own lowest of these.
On the final k-mesh, 3×3×2, the largest force is 0.018 eV/Å.
The gap is 5.04 eV, and direct.
The valence top lies at k = (0.000, 0.000, 0.000) in the calculated cell's axes, and is 81% Br p and 16% Cl p. Its inverse masses along x, y and z are 0.33, 1.66 and 0.69 per electron mass.
The conduction bottom lies at k = (0.000, 0.000, 0.000) in the calculated cell's axes, and is 57% Sr d, 23% Ba d, 10% Br d, 4% Cl s and 3% Sr s. Its inverse masses along x, y and z are 1.76, 1.62 and 1.71 per electron mass.
The relaxation and the bands in r²SCAN+rVV10 took 38.78 CPU core-hours.
In our DFT code, on that code's own k-mesh, r²SCAN without rVV10 gives a gap of 5.09 eV and the hybrid with 30.0% exact exchange 7.14 eV. That share is 1/ε∞, with ε∞ = 3.34 from r²SCAN's linear response for F1-1. Adding the shift gives 7.09 eV.
The bands nearest the valence top, in eV from it:
Γ: -0.34 -0.31 -0.29 -0.27 -0.22 -0.18 -0.11 0.00 5.04 5.55 5.73 5.80 6.19 6.31 6.33 6.33
X: -0.38 -0.35 -0.29 -0.26 -0.23 -0.22 -0.16 -0.15 5.73 5.75 6.01 6.02 6.13 6.19 6.21 6.26
Y: -0.38 -0.36 -0.34 -0.32 -0.25 -0.19 -0.13 -0.09 5.50 5.54 5.95 6.03 6.04 6.10 6.14 6.24
Z: -0.42 -0.39 -0.32 -0.31 -0.29 -0.25 -0.24 -0.22 5.56 5.59 5.83 5.85 6.18 6.25 6.29 6.32
R_2: -0.47 -0.42 -0.39 -0.36 -0.32 -0.27 -0.22 -0.20 5.93 6.01 6.02 6.05 6.08 6.12 6.30 6.32
T_2: -0.40 -0.39 -0.36 -0.33 -0.27 -0.25 -0.18 -0.12 5.61 5.80 5.94 5.97 6.11 6.13 6.14 6.21
U_2: -0.41 -0.37 -0.34 -0.33 -0.31 -0.29 -0.25 -0.17 5.83 5.92 6.04 6.09 6.12 6.17 6.25 6.28
V_2: -0.45 -0.41 -0.33 -0.30 -0.26 -0.19 -0.14 -0.12 5.58 5.63 6.05 6.14 6.15 6.21 6.29 6.34
0.2 of the way from Γ to X: -0.34 -0.31 -0.29 -0.26 -0.22 -0.20 -0.14 -0.01 5.08 5.60 5.75 5.81 6.18 6.27 6.33 6.36
0.4 of the way from Γ to X: -0.35 -0.34 -0.31 -0.27 -0.25 -0.23 -0.16 -0.03 5.18 5.72 5.83 5.86 6.18 6.22 6.25 6.39
0.6 of the way from Γ to X: -0.39 -0.35 -0.30 -0.28 -0.25 -0.23 -0.17 -0.07 5.34 5.85 5.89 5.96 6.14 6.18 6.26 6.37
0.8 of the way from Γ to X: -0.39 -0.35 -0.29 -0.27 -0.24 -0.22 -0.18 -0.11 5.54 5.91 5.95 6.03 6.10 6.14 6.27 6.32
0.2 of the way from Y to Γ: -0.37 -0.37 -0.33 -0.32 -0.27 -0.18 -0.14 -0.08 5.36 5.69 5.89 5.97 6.00 6.11 6.20 6.27
0.4 of the way from Y to Γ: -0.38 -0.35 -0.32 -0.30 -0.29 -0.17 -0.15 -0.05 5.23 5.79 5.84 5.90 5.92 6.17 6.25 6.30
0.6 of the way from Y to Γ: -0.36 -0.33 -0.30 -0.29 -0.27 -0.18 -0.14 -0.03 5.13 5.67 5.79 5.84 6.04 6.21 6.30 6.34
0.8 of the way from Y to Γ: -0.34 -0.32 -0.29 -0.27 -0.22 -0.19 -0.12 -0.01 5.07 5.58 5.74 5.81 6.16 6.23 6.34 6.37
0.2 of the way from Γ to Z: -0.34 -0.32 -0.29 -0.27 -0.22 -0.19 -0.12 -0.04 5.07 5.58 5.74 5.81 6.17 6.29 6.32 6.35
0.4 of the way from Γ to Z: -0.37 -0.33 -0.30 -0.27 -0.25 -0.21 -0.13 -0.13 5.15 5.66 5.76 5.83 6.15 6.27 6.31 6.34
0.6 of the way from Γ to Z: -0.37 -0.35 -0.31 -0.29 -0.28 -0.24 -0.22 -0.16 5.28 5.71 5.79 5.86 6.17 6.26 6.29 6.33
0.8 of the way from Γ to Z: -0.41 -0.35 -0.32 -0.31 -0.29 -0.27 -0.23 -0.19 5.43 5.69 5.80 5.86 6.18 6.25 6.30 6.31
0.2 of the way from R_2 to Γ: -0.46 -0.41 -0.37 -0.35 -0.32 -0.27 -0.23 -0.18 5.80 5.95 6.01 6.07 6.12 6.22 6.30 6.34
0.4 of the way from R_2 to Γ: -0.44 -0.40 -0.35 -0.34 -0.29 -0.28 -0.25 -0.12 5.53 5.98 6.01 6.10 6.14 6.16 6.23 6.29
0.6 of the way from R_2 to Γ: -0.41 -0.36 -0.35 -0.33 -0.29 -0.26 -0.19 -0.06 5.27 5.84 5.93 5.97 6.09 6.16 6.25 6.31
0.8 of the way from R_2 to Γ: -0.35 -0.33 -0.31 -0.28 -0.25 -0.21 -0.14 -0.02 5.10 5.65 5.78 5.84 6.17 6.24 6.27 6.35
0.2 of the way from Γ to T_2: -0.34 -0.32 -0.29 -0.28 -0.22 -0.20 -0.12 -0.02 5.07 5.59 5.75 5.81 6.18 6.26 6.33 6.36
0.4 of the way from Γ to T_2: -0.36 -0.34 -0.32 -0.30 -0.27 -0.21 -0.14 -0.05 5.16 5.70 5.80 5.86 6.15 6.20 6.29 6.34
0.6 of the way from Γ to T_2: -0.39 -0.38 -0.35 -0.34 -0.25 -0.23 -0.16 -0.08 5.30 5.81 5.88 5.94 6.09 6.13 6.29 6.32
0.8 of the way from Γ to T_2: -0.40 -0.38 -0.37 -0.33 -0.28 -0.22 -0.18 -0.11 5.47 5.89 5.92 5.96 6.05 6.09 6.24 6.27
0.2 of the way from U_2 to Γ: -0.41 -0.37 -0.36 -0.33 -0.31 -0.28 -0.24 -0.14 5.65 5.95 6.02 6.08 6.11 6.17 6.25 6.29
0.4 of the way from U_2 to Γ: -0.40 -0.40 -0.35 -0.33 -0.30 -0.29 -0.20 -0.10 5.41 5.88 5.93 5.96 6.14 6.20 6.26 6.29
0.6 of the way from U_2 to Γ: -0.39 -0.37 -0.34 -0.30 -0.28 -0.26 -0.17 -0.06 5.22 5.75 5.84 5.86 6.16 6.22 6.24 6.31
0.8 of the way from U_2 to Γ: -0.35 -0.32 -0.30 -0.27 -0.24 -0.20 -0.14 -0.02 5.09 5.61 5.76 5.82 6.17 6.27 6.30 6.32
0.2 of the way from Γ to V_2: -0.33 -0.31 -0.29 -0.27 -0.22 -0.19 -0.15 -0.01 5.09 5.60 5.76 5.80 6.15 6.24 6.33 6.36
0.4 of the way from Γ to V_2: -0.35 -0.32 -0.30 -0.28 -0.24 -0.21 -0.19 -0.03 5.20 5.72 5.80 5.86 6.13 6.17 6.30 6.34
0.6 of the way from Γ to V_2: -0.42 -0.34 -0.30 -0.28 -0.28 -0.20 -0.18 -0.05 5.36 5.75 5.82 5.99 6.13 6.27 6.30 6.32
0.8 of the way from Γ to V_2: -0.43 -0.39 -0.33 -0.29 -0.27 -0.19 -0.17 -0.09 5.50 5.69 5.92 6.09 6.14 6.25 6.29 6.34
The density of states per eV and atom, smeared by 0.1 eV, against the energy in eV from the valence top. An orbital's share counts only what lies in the atoms' spheres. Energies with no states are left out. Columns: total, Cl p, Br p, Sr s, Sr d, Ba d, Ba f.
-3.0: 0.16 0.03 0.02 0.00 0.00 0.00 0.00
-2.8: 0.96 0.21 0.13 0.02 0.01 0.00 0.00
-2.6: 1.41 0.32 0.19 0.02 0.01 0.00 0.00
-2.4: 1.33 0.33 0.17 0.01 0.02 0.00 0.00
-2.2: 1.66 0.43 0.19 0.01 0.02 0.00 0.00
-2.0: 1.28 0.35 0.14 0.00 0.02 0.00 0.00
-1.8: 1.24 0.31 0.20 0.00 0.02 0.00 0.00
-1.6: 1.40 0.35 0.23 0.00 0.02 0.00 0.00
-1.4: 0.82 0.17 0.19 0.00 0.01 0.00 0.00
-1.2: 1.10 0.13 0.41 0.00 0.01 0.00 0.00
-1.0: 1.58 0.19 0.62 0.00 0.02 0.00 0.00
-0.8: 2.02 0.26 0.81 0.00 0.02 0.01 0.00
-0.6: 2.01 0.27 0.82 0.00 0.02 0.01 0.00
-0.4: 1.80 0.23 0.78 0.00 0.02 0.00 0.00
-0.2: 1.06 0.13 0.49 0.00 0.01 0.00 0.00
0.0: 0.17 0.02 0.08 0.00 0.00 0.00 0.00
5.0: 0.01 0.00 0.00 0.00 0.00 0.00 0.00
5.2: 0.02 0.00 0.00 0.00 0.00 0.00 0.00
5.4: 0.10 0.00 0.00 0.00 0.02 0.01 0.00
5.6: 0.16 0.00 0.00 0.00 0.03 0.01 0.00
5.8: 0.37 0.00 0.01 0.00 0.06 0.03 0.00
6.0: 0.57 0.00 0.01 0.01 0.10 0.05 0.00
6.2: 0.79 0.01 0.01 0.01 0.15 0.06 0.00
6.4: 1.10 0.01 0.02 0.02 0.24 0.09 0.00
6.6: 1.19 0.01 0.02 0.02 0.27 0.10 0.00
6.8: 1.27 0.02 0.03 0.02 0.31 0.10 0.00
7.0: 1.29 0.02 0.03 0.02 0.35 0.11 0.00
7.2: 1.50 0.02 0.04 0.03 0.43 0.11 0.01
7.4: 1.45 0.02 0.05 0.02 0.45 0.11 0.01
7.6: 1.67 0.03 0.06 0.03 0.57 0.12 0.01
7.8: 1.65 0.03 0.06 0.02 0.62 0.11 0.01
8.0: 1.51 0.03 0.06 0.02 0.59 0.11 0.01
8.2: 1.32 0.03 0.06 0.02 0.52 0.10 0.01
8.4: 0.97 0.03 0.04 0.02 0.38 0.07 0.01
8.6: 0.58 0.02 0.03 0.03 0.19 0.03 0.01
8.8: 0.54 0.02 0.03 0.05 0.13 0.02 0.01
9.0: 0.55 0.02 0.03 0.07 0.10 0.02 0.01
9.2: 0.57 0.02 0.03 0.06 0.09 0.02 0.01
9.4: 0.55 0.02 0.03 0.03 0.08 0.02 0.02
9.6: 0.68 0.02 0.03 0.02 0.08 0.02 0.04

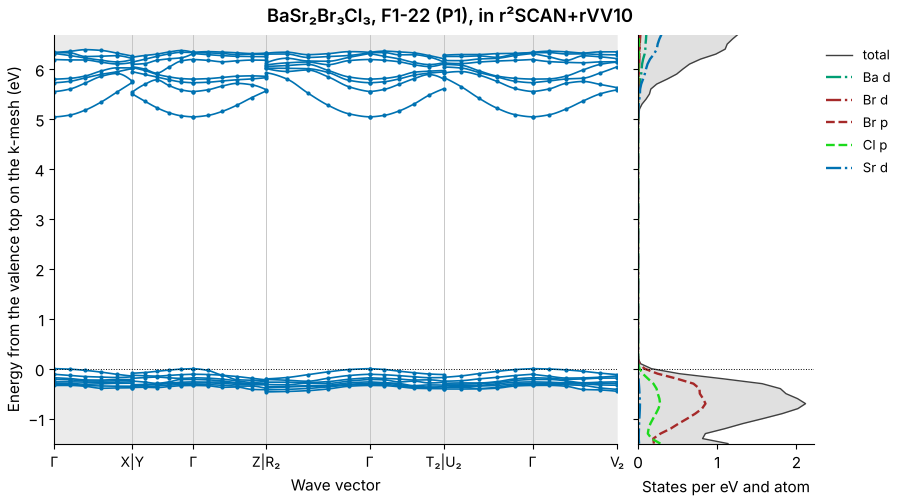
Bands and density of states of F1-22, in its cell of 36 atoms. The gap is 5.04 eV and direct. The valence top lies at Γ with most weight on Br p, and the conduction bottom at Γ with most on Sr d. Dots are calculated levels and lines join them in order of energy; only 16 bands round the valence top were kept, and any others lie in the grey areas.

F1-552, an ordering of polymorph F1, has 36 atoms in the cell that was calculated.
Its relaxation, from the learned potential's structure, with the volume in Å³/atom, the pressure in GPa, the largest force in eV/Å and the energy in meV/atom above the last step's:
28.209 +0.61 0.048 +0.78
28.776 -0.13 0.040 +0.29
28.596 +0.03 0.014 0.00
Relaxed:
P1; a 9.185, b 10.381, c 12.247, α 110.4, β 99.6, γ 102.6
Ba 0.050 0.377 0.790
Ba 0.376 0.376 0.121
Ba 0.615 0.626 0.881
Ba 0.283 0.625 0.540
Sr 0.632 0.120 0.867
Sr 0.715 0.896 0.471
Sr 0.960 0.598 0.199
Sr 0.309 0.125 0.540
Sr 0.372 0.885 0.132
Sr 0.959 0.118 0.197
Sr 0.031 0.876 0.797
Sr 0.721 0.374 0.455
Br 0.689 0.580 0.326
Br 0.126 0.925 0.278
Br 0.618 0.167 0.147
Br 0.707 0.838 0.184
Br 0.293 0.169 0.817
Br 0.993 0.674 0.966
Br 0.669 0.324 0.696
Br 0.376 0.835 0.851
Br 0.954 0.172 0.481
Br 0.665 0.673 0.633
Br 0.347 0.323 0.372
Br 0.055 0.844 0.531
Cl 0.193 0.059 0.056
Cl 0.665 0.426 0.011
Cl 0.342 0.579 0.995
Cl 0.868 0.065 0.729
Cl 0.800 0.942 0.942
Cl 0.322 0.427 0.677
Cl 0.003 0.569 0.650
Cl 0.536 0.065 0.390
Cl 0.475 0.940 0.607
Cl 0.984 0.419 0.338
Cl 0.306 0.658 0.292
Cl 0.006 0.326 0.035
Ba has 9 Br/Cl at 3.06–3.50 Å; Sr has 7 to 9 Br/Cl at 2.92–3.58 Å (uncounted ones from 3.57).
By those neighbours, the Ba polyhedra share edges and faces with one another and form sheets; the Sr polyhedra share corners, edges and faces with one another and form a three-dimensional network. All the bonds between cations and anions together form a three-dimensional network.

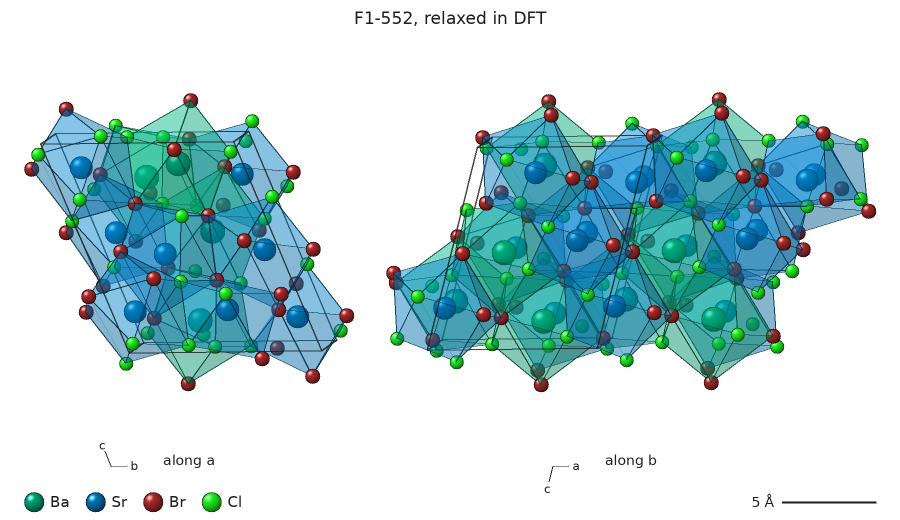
F1-552, relaxed in DFT, seen along a (left) and along b (right), with its conventional cell outlined. Polyhedra are drawn round Ba and Sr.

Volume 28.60 Å³/atom. Energy +13.8 meV/atom above DFT's lowest, where the learned potential had +13.1 above its own lowest of these.
On the final k-mesh, 3×3×2, the largest force is 0.013 eV/Å.
The gap is 5.08 eV, and direct.
The valence top lies at k = (0.000, 0.000, 0.000) in the calculated cell's axes, and is 85% Br p and 12% Cl p. Its inverse masses along x, y and z are 0.29, 0.61 and 1.04 per electron mass.
The conduction bottom lies at k = (0.000, 0.000, 0.000) in the calculated cell's axes, and is 56% Sr d, 23% Ba d, 9% Br d, 3% Sr s and 3% Cl s. Its inverse masses along x, y and z are 1.68, 1.62 and 1.58 per electron mass.
The relaxation and the bands in r²SCAN+rVV10 took 20.47 CPU core-hours.
In our DFT code, on that code's own k-mesh, r²SCAN without rVV10 gives a gap of 5.13 eV and the hybrid with 30.0% exact exchange 7.17 eV. That share is 1/ε∞, with ε∞ = 3.34 from r²SCAN's linear response for F1-1. Adding the shift gives 7.12 eV.
The density of states per eV and atom, smeared by 0.1 eV, against the energy in eV from the valence top. An orbital's share counts only what lies in the atoms' spheres. Energies with no states are left out. Columns: total, Cl p, Br p, Sr d.
-3.0: 0.13 0.03 0.02 0.00
-2.8: 0.88 0.20 0.11 0.01
-2.6: 1.36 0.31 0.19 0.01
-2.4: 1.32 0.31 0.18 0.02
-2.2: 1.57 0.38 0.22 0.02
-2.0: 1.38 0.34 0.20 0.02
-1.8: 1.25 0.30 0.22 0.01
-1.6: 1.32 0.29 0.27 0.02
-1.4: 1.12 0.23 0.27 0.01
-1.2: 1.31 0.25 0.36 0.01
-1.0: 1.66 0.29 0.53 0.02
-0.8: 1.83 0.27 0.68 0.02
-0.6: 1.83 0.25 0.74 0.02
-0.4: 1.46 0.17 0.66 0.01
-0.2: 1.12 0.09 0.57 0.01
0.0: 0.44 0.03 0.24 0.00
0.2: 0.01 0.00 0.01 0.00
5.0: 0.01 0.00 0.00 0.00
5.2: 0.02 0.00 0.00 0.00
5.4: 0.10 0.00 0.00 0.02
5.6: 0.17 0.00 0.00 0.03
5.8: 0.38 0.00 0.01 0.07
6.0: 0.64 0.01 0.01 0.12

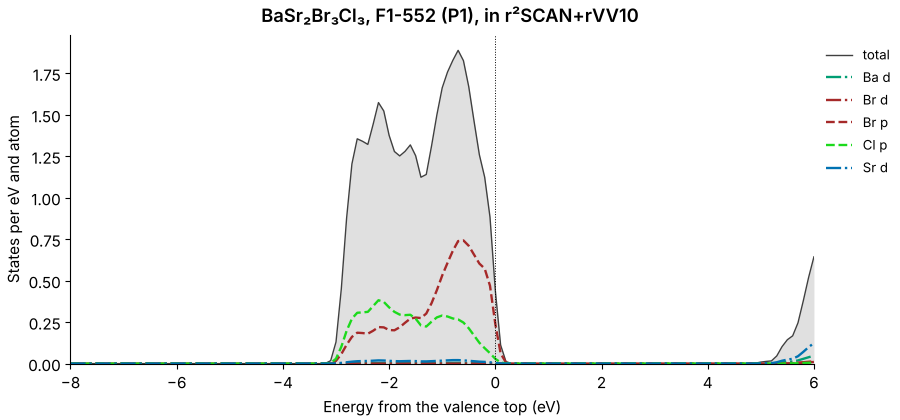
Density of states of F1-552, smeared by 0.1 eV. The gap on the k-mesh is 5.08 eV. The valence top has most weight on Br p, and the conduction bottom on Sr d. No bands along a path were calculated for this cell of 36 atoms.

F1-SQS, a special quasirandom structure of polymorph F1, has 36 atoms in the cell that was calculated.
Relaxed:
P1; a 9.164, b 10.561, c 12.316, α 111.2, β 98.2, γ 103.1
Ba 0.638 0.128 0.888
Ba 0.697 0.868 0.462
Ba 0.040 0.381 0.796
Ba 0.707 0.377 0.455
Sr 0.948 0.614 0.195
Sr 0.272 0.102 0.525
Sr 0.394 0.908 0.139
Sr 0.959 0.104 0.199
Sr 0.050 0.903 0.786
Sr 0.373 0.406 0.137
Sr 0.631 0.623 0.879
Sr 0.296 0.610 0.535
Br 0.215 0.082 0.055
Br 0.342 0.590 0.002
Br 0.330 0.430 0.676
Br 0.017 0.592 0.660
Br 0.443 0.928 0.614
Br 0.996 0.430 0.337
Br 0.717 0.829 0.181
Br 0.282 0.180 0.811
Br 0.671 0.328 0.706
Br 0.391 0.835 0.865
Br 0.951 0.167 0.476
Br 0.336 0.321 0.361
Cl 0.676 0.560 0.312
Cl 0.133 0.919 0.264
Cl 0.643 0.436 0.019
Cl 0.863 0.065 0.726
Cl 0.816 0.922 0.937
Cl 0.524 0.063 0.395
Cl 0.646 0.158 0.160
Cl 0.325 0.664 0.310
Cl 0.008 0.338 0.036
Cl 0.962 0.651 0.969
Cl 0.641 0.665 0.622
Cl 0.034 0.842 0.514
Ba has 9 Br/Cl at 3.04–3.62 Å; Sr has 7 to 9 Br/Cl at 2.88–3.59 Å (uncounted ones from 3.64).
By those neighbours, the Ba polyhedra share corners, edges and faces with one another and form a three-dimensional network; the Sr polyhedra share corners, edges and faces with one another and form a three-dimensional network. All the bonds between cations and anions together form a three-dimensional network.
Volume 29.13 Å³/atom. Energy +43.4 meV/atom above DFT's lowest, where the learned potential had +41.4 above its own lowest of these.
On the final k-mesh, 3×3×2, the largest force is 0.017 eV/Å.
The gap is 5.09 eV, and direct.
The valence top lies at k = (0.000, 0.000, 0.000) in the calculated cell's axes, and is 90% Br p and 6% Cl p. Its inverse masses along x, y and z are 0.88, 0.03 and 0.30 per electron mass.
The conduction bottom lies at k = (0.000, 0.000, 0.000) in the calculated cell's axes, and is 50% Sr d, 25% Ba d, 9% Br d, 6% Sr s and 4% Br s. Its inverse masses along x, y and z are 1.54, 1.62 and 1.38 per electron mass.
The relaxation and the bands in r²SCAN+rVV10 took 14.9 CPU core-hours.
In our DFT code, on that code's own k-mesh, r²SCAN without rVV10 gives a gap of 5.14 eV and the hybrid with 30.0% exact exchange 7.17 eV. That share is 1/ε∞, with ε∞ = 3.34 from r²SCAN's linear response for F1-1. Adding the shift gives 7.12 eV.

F2-1, one ordering of polymorph F2, has 18 atoms in the cell that was calculated.
Its relaxation, from the learned potential's structure, with the volume in Å³/atom, the pressure in GPa, the largest force in eV/Å and the energy in meV/atom above the last step's:
27.894 +0.64 0.023 +0.79
28.455 -0.16 0.021 +0.18
28.294 +0.04 0.005 0.00
Relaxed:
P21/m; a 8.017, b 4.578, c 13.878, α 90.0, β 90.4, γ 90.0
Ba 2e 0.728 0.250 0.751
Sr 2e 0.771 0.750 0.415
Sr 2e 0.229 0.750 0.914
Br 2e 0.971 0.250 0.288
Br 2e 0.477 0.250 0.388
Br 2e 0.366 0.250 0.078
Cl 2e 0.855 0.250 0.539
Cl 2e 0.352 0.250 0.791
Cl 2e 0.988 0.250 0.912
Ba has 9 Br/Cl at 3.05–3.40 Å; Sr has 9 Br/Cl at 2.94–3.40 Å.
By those neighbours, the Ba polyhedra share faces with one another and form chains; the Sr polyhedra share edges and faces with one another and form a three-dimensional network. All the bonds between cations and anions together form a three-dimensional network.

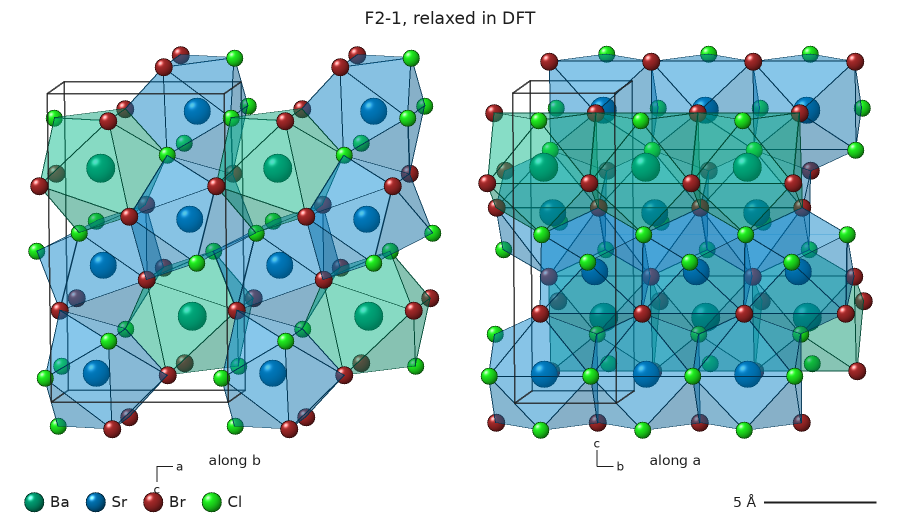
F2-1, relaxed in DFT, seen along b (left) and along a (right), with its conventional cell outlined. Polyhedra are drawn round Ba and Sr.

Volume 28.29 Å³/atom. Energy +3.5 meV/atom above DFT's lowest, where the learned potential had +4.0 above its own lowest of these.
On the final k-mesh, 5×3×2, the largest force is 0.006 eV/Å.
The gap is 4.82 eV, and direct.
The valence top lies at Γ, and is 70% Br p and 27% Cl p. Its inverse masses along x, y and z are 0.25, 0.60 and 2.08 per electron mass.
The conduction bottom lies at Γ, and is 42% Sr d, 35% Ba d, 10% Br d and 6% Br p. Its inverse masses along x, y and z are 1.54, 1.84 and 1.40 per electron mass.
The relaxation and the bands in r²SCAN+rVV10 took 4.58 CPU core-hours.
In our DFT code, on that code's own k-mesh, r²SCAN without rVV10 gives a gap of 4.87 eV and the hybrid with 30.0% exact exchange 6.92 eV. That share is 1/ε∞, with ε∞ = 3.34 from r²SCAN's linear response for F1-1, since this one's own ε∞ wasn't calculated. Adding the shift gives 6.87 eV.
The bands nearest the valence top, in eV from it:
Γ: -0.28 -0.15 -0.02 0.00 4.82 5.34 5.64 5.83
Z: -0.36 -0.36 -0.21 -0.21 6.31 6.31 6.52 6.52
D: -0.38 -0.38 -0.29 -0.29 6.28 6.28 6.47 6.47
B: -0.32 -0.20 -0.16 -0.04 5.01 5.13 5.75 5.79
A: -0.36 -0.21 -0.20 -0.14 5.38 5.50 5.77 5.82
E: -0.37 -0.37 -0.16 -0.16 6.54 6.54 6.69 6.69
C_2: -0.33 -0.33 -0.18 -0.18 6.49 6.49 6.65 6.65
Y_2: -0.31 -0.23 -0.19 -0.10 5.43 5.44 5.75 5.97
0.5 of the way from Γ to Z: -0.30 -0.26 -0.22 -0.20 5.57 6.08 6.17 6.34
0.5 of the way from Z to D: -0.37 -0.37 -0.24 -0.24 6.29 6.29 6.49 6.49
0.5 of the way from D to B: -0.36 -0.26 -0.20 -0.07 5.74 5.84 6.29 6.36
0.5 of the way from B to Γ: -0.20 -0.17 -0.10 -0.03 4.89 5.27 5.68 5.82
0.5 of the way from Γ to A: -0.31 -0.24 -0.18 -0.04 5.09 5.37 5.82 5.86
0.5 of the way from A to E: -0.29 -0.28 -0.22 -0.12 6.04 6.07 6.17 6.21
0.5 of the way from E to Z: -0.35 -0.35 -0.23 -0.23 6.46 6.46 6.51 6.51
0.5 of the way from Z to C_2: -0.34 -0.34 -0.21 -0.21 6.46 6.46 6.52 6.52
0.5 of the way from C_2 to Y_2: -0.34 -0.32 -0.22 -0.14 6.06 6.07 6.25 6.37
0.5 of the way from Y_2 to Γ: -0.26 -0.22 -0.19 -0.04 5.03 5.46 5.82 5.86
The density of states per eV and atom, smeared by 0.1 eV, against the energy in eV from the valence top. An orbital's share counts only what lies in the atoms' spheres. Energies with no states are left out. Columns: total, Cl p, Br p.
-3.0: 0.08 0.02 0.01
-2.8: 0.72 0.16 0.10
-2.6: 1.27 0.29 0.17
-2.4: 1.33 0.30 0.19
-2.2: 1.38 0.33 0.19
-2.0: 1.21 0.31 0.16
-1.8: 1.13 0.27 0.18
-1.6: 1.22 0.26 0.27
-1.4: 1.39 0.27 0.35
-1.2: 1.50 0.23 0.48
-1.0: 1.65 0.23 0.59
-0.8: 1.61 0.24 0.60
-0.6: 1.96 0.28 0.77
-0.4: 1.91 0.29 0.76
-0.2: 1.32 0.21 0.52
0.0: 0.32 0.05 0.13
0.2: 0.01 0.00 0.00
4.8: 0.02 0.00 0.00
5.0: 0.03 0.00 0.00
5.2: 0.09 0.00 0.00
5.4: 0.12 0.00 0.00
5.6: 0.19 0.00 0.01
5.8: 0.37 0.00 0.01
6.0: 0.33 0.00 0.01

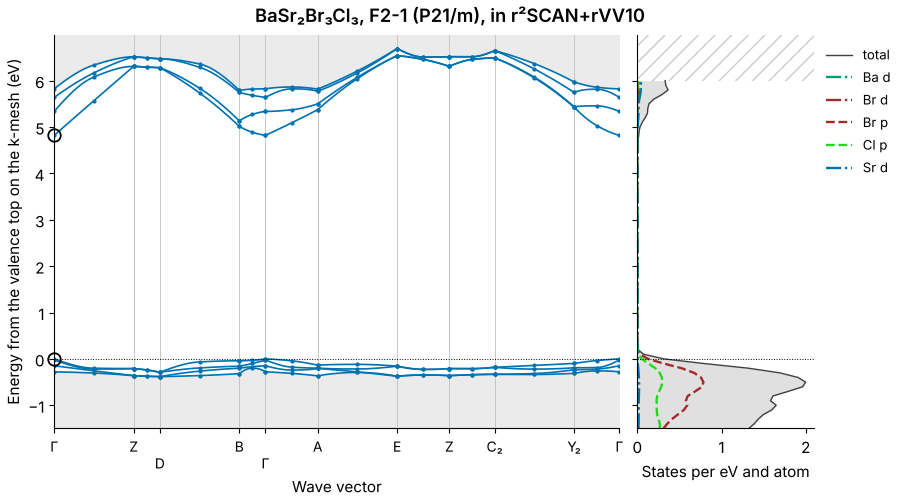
Bands and density of states of F2-1, in its cell of 18 atoms. The gap is 4.82 eV and direct. The valence top lies at Γ with most weight on Br p, and the conduction bottom at Γ with most on Sr d. Dots are calculated levels and lines join them in order of energy; only 8 bands round the valence top were kept, and any others lie in the grey areas. Rings mark the band edges. The density of states is known only up to 6.0 eV, and is hatched above.

F2-160, an ordering of polymorph F2, has 36 atoms in the cell that was calculated.
Its relaxation, from the learned potential's structure, with the volume in Å³/atom, the pressure in GPa, the largest force in eV/Å and the energy in meV/atom above the last step's:
28.588 -0.06 0.861 +14.71
28.020 +0.71 0.865 +14.10
28.133 +0.41 0.344 +1.39
28.386 +0.07 0.069 +0.08
28.414 +0.03 0.034 0.00
Relaxed:
P1; a 9.218, b 9.233, c 14.607, α 80.9, β 71.6, γ 60.1
Ba 0.448 0.763 0.588
Ba 0.883 0.734 0.247
Ba 0.548 0.230 0.417
Ba 0.387 0.727 0.252
Sr 0.057 0.226 0.413
Sr 0.964 0.236 0.079
Sr 0.539 0.767 0.907
Sr 0.616 0.268 0.754
Sr 0.944 0.773 0.590
Sr 0.469 0.235 0.085
Sr 0.032 0.770 0.914
Sr 0.112 0.272 0.753
Br 0.531 0.982 0.713
Br 0.836 0.470 0.621
Br 0.968 0.033 0.286
Br 0.675 0.525 0.385
Br 0.738 0.363 0.915
Br 0.773 0.635 0.075
Br 0.340 0.988 0.085
Br 0.025 0.975 0.717
Br 0.324 0.467 0.622
Br 0.163 0.525 0.387
Br 0.235 0.361 0.914
Br 0.267 0.635 0.075
Cl 0.728 0.851 0.461
Cl 0.785 0.152 0.548
Cl 0.096 0.355 0.207
Cl 0.835 0.993 0.086
Cl 0.409 0.631 0.798
Cl 0.664 0.017 0.908
Cl 0.209 0.854 0.460
Cl 0.266 0.148 0.547
Cl 0.594 0.356 0.202
Cl 0.910 0.640 0.793
Cl 0.164 0.015 0.905
Cl 0.465 0.026 0.290
Ba has 9 Br/Cl at 3.05–3.47 Å; Sr has 9 Br/Cl at 2.93–3.50 Å.
By those neighbours, the Ba polyhedra share corners, edges and faces with one another and form sheets; the Sr polyhedra share corners, edges and faces with one another and form a three-dimensional network. All the bonds between cations and anions together form a three-dimensional network.

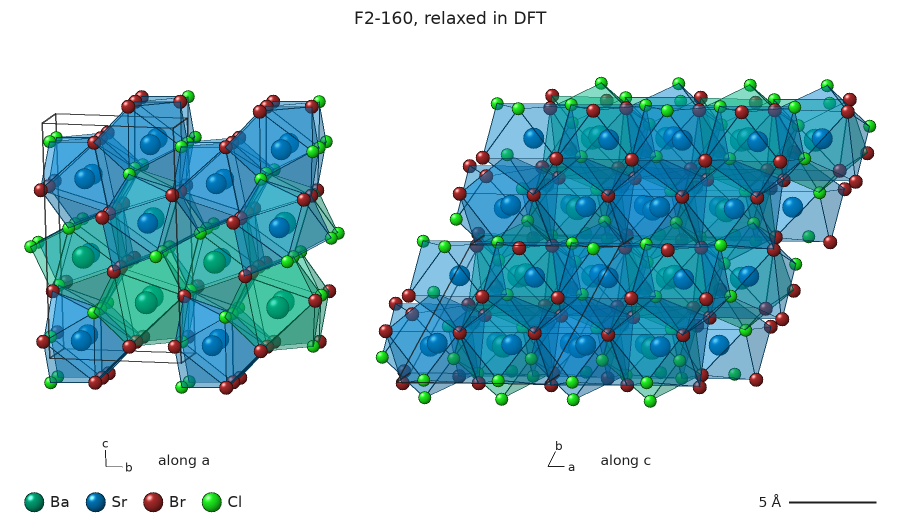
F2-160, relaxed in DFT, seen along a (left) and along c (right), with its conventional cell outlined. Polyhedra are drawn round Ba and Sr.

Volume 28.41 Å³/atom. Energy +14.7 meV/atom above DFT's lowest, where the learned potential had +14.9 above its own lowest of these.
On the final k-mesh, 3×3×2, the largest force is 0.036 eV/Å.
The gap is 4.76 eV, and direct.
The valence top lies at k = (0.000, 0.000, 0.000) in the calculated cell's axes, and is 75% Br p and 21% Cl p. Its inverse masses along x, y and z are 0.39, 0.29 and 1.00 per electron mass.
The conduction bottom lies at k = (0.000, 0.000, 0.000) in the calculated cell's axes, and is 40% Sr d, 37% Ba d, 9% Br d and 5% Br p. Its inverse masses along x, y and z are 1.58, 1.72 and 1.17 per electron mass.
The relaxation and the bands in r²SCAN+rVV10 took 805 s on 60 CPU cores (Intel(R) Xeon(R) Processor).
In our DFT code, on that code's own k-mesh, r²SCAN without rVV10 gives a gap of 4.81 eV and the hybrid with 30.0% exact exchange 6.85 eV. That share is 1/ε∞, with ε∞ = 3.34 from r²SCAN's linear response for F1-1, since this one's own ε∞ wasn't calculated. Adding the shift gives 6.80 eV.
The density of states per eV and atom, smeared by 0.1 eV, against the energy in eV from the valence top. An orbital's share counts only what lies in the atoms' spheres. Energies with no states are left out. Columns: total, Cl p, Br p, Ba d, Sr d.
-3.2: 0.01 0.00 0.00 0.00 0.00
-3.0: 0.30 0.06 0.04 0.00 0.00
-2.8: 1.11 0.24 0.15 0.00 0.01
-2.6: 1.33 0.29 0.20 0.00 0.01
-2.4: 1.36 0.31 0.21 0.00 0.02
-2.2: 1.33 0.32 0.19 0.00 0.02
-2.0: 1.31 0.33 0.19 0.00 0.02
-1.8: 1.31 0.30 0.24 0.00 0.01
-1.6: 1.30 0.28 0.28 0.00 0.01
-1.4: 1.37 0.26 0.37 0.00 0.02
-1.2: 1.54 0.24 0.52 0.00 0.02
-1.0: 1.59 0.23 0.58 0.00 0.02
-0.8: 1.76 0.26 0.67 0.00 0.02
-0.6: 1.75 0.25 0.70 0.00 0.02
-0.4: 1.46 0.21 0.60 0.00 0.01
-0.2: 0.87 0.12 0.38 0.00 0.01
0.0: 0.31 0.04 0.14 0.00 0.00
0.2: 0.01 0.00 0.01 0.00 0.00
4.8: 0.02 0.00 0.00 0.00 0.00
5.0: 0.04 0.00 0.00 0.00 0.00
5.2: 0.15 0.00 0.00 0.02 0.02
5.4: 0.09 0.00 0.00 0.01 0.01
5.6: 0.27 0.00 0.01 0.03 0.04
5.8: 0.40 0.00 0.01 0.04 0.06
6.0: 0.67 0.01 0.01 0.06 0.11
6.2: 0.87 0.01 0.01 0.09 0.15
6.4: 1.04 0.01 0.02 0.11 0.19
6.6: 1.23 0.01 0.02 0.11 0.28
6.8: 1.27 0.01 0.03 0.10 0.33
7.0: 1.38 0.02 0.04 0.11 0.39
7.2: 1.45 0.02 0.05 0.10 0.44
7.4: 1.50 0.02 0.05 0.10 0.50
7.6: 1.44 0.02 0.05 0.10 0.50

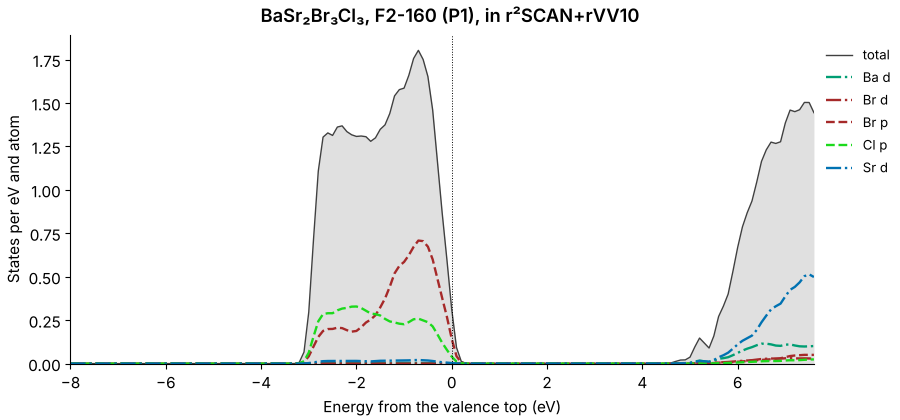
Density of states of F2-160, smeared by 0.1 eV. The gap on the k-mesh is 4.76 eV. The valence top has most weight on Br p, and the conduction bottom on Sr d. No bands along a path were calculated for this cell of 36 atoms.

F2-269, an ordering of polymorph F2, has 36 atoms in the cell that was calculated.
Relaxed:
P1; a 9.129, b 9.242, c 14.684, α 80.9, β 71.9, γ 60.4
Ba 0.886 0.721 0.252
Ba 0.609 0.272 0.755
Ba 0.390 0.729 0.247
Ba 0.120 0.267 0.749
Sr 0.447 0.774 0.588
Sr 0.061 0.225 0.412
Sr 0.964 0.244 0.084
Sr 0.531 0.775 0.913
Sr 0.948 0.764 0.587
Sr 0.552 0.228 0.408
Sr 0.461 0.237 0.084
Sr 0.036 0.768 0.911
Br 0.779 0.144 0.542
Br 0.837 0.988 0.088
Br 0.831 0.476 0.614
Br 0.968 0.030 0.287
Br 0.671 0.520 0.387
Br 0.731 0.369 0.923
Br 0.035 0.969 0.713
Br 0.327 0.479 0.615
Br 0.465 0.031 0.288
Br 0.171 0.521 0.387
Br 0.226 0.370 0.924
Br 0.270 0.635 0.077
Cl 0.718 0.851 0.461
Cl 0.097 0.351 0.208
Cl 0.407 0.648 0.792
Cl 0.661 0.011 0.911
Cl 0.530 0.969 0.714
Cl 0.766 0.633 0.084
Cl 0.221 0.850 0.461
Cl 0.286 0.144 0.539
Cl 0.593 0.356 0.206
Cl 0.337 0.991 0.087
Cl 0.903 0.647 0.793
Cl 0.164 0.014 0.912
Ba has 9 Br/Cl at 3.02–3.46 Å; Sr has 8 or 9 Br/Cl at 2.92–3.53 Å (uncounted ones from 3.50).
By those neighbours, the Ba polyhedra share faces with one another and form chains; the Sr polyhedra share corners, edges and faces with one another and form a three-dimensional network. All the bonds between cations and anions together form a three-dimensional network.
Volume 28.45 Å³/atom. Energy +20.7 meV/atom above DFT's lowest, where the learned potential had +20.9 above its own lowest of these.
On the final k-mesh, 3×3×2, the largest force is 0.022 eV/Å.
The gap is 4.71 eV, and direct.
The valence top lies at k = (0.000, 0.000, 0.000) in the calculated cell's axes, and is 79% Br p and 18% Cl p. Its inverse masses along x, y and z are 0.19, 0.30 and 1.10 per electron mass.
The conduction bottom lies at k = (0.000, 0.000, 0.000) in the calculated cell's axes, and is 42% Sr d, 35% Ba d, 10% Br d and 5% Br p. Its inverse masses along x, y and z are 1.60, 1.74 and 1.36 per electron mass.
The relaxation and the bands in r²SCAN+rVV10 took 1487 s on 60 CPU cores (Intel(R) Xeon(R) Processor).
In our DFT code, on that code's own k-mesh, r²SCAN without rVV10 gives a gap of 4.76 eV and the hybrid with 30.0% exact exchange 6.80 eV. That share is 1/ε∞, with ε∞ = 3.34 from r²SCAN's linear response for F1-1, since this one's own ε∞ wasn't calculated. Adding the shift gives 6.75 eV.

F2-404, an ordering of polymorph F2, has 36 atoms in the cell that was calculated.
Relaxed:
P1; a 9.207, b 9.213, c 14.718, α 98.5, β 99.2, γ 120.0
Ba 0.540 0.786 0.591
Ba 0.951 0.702 0.415
Ba 0.611 0.877 0.244
Ba 0.887 0.618 0.749
Sr 0.032 0.802 0.082
Sr 0.470 0.697 0.914
Sr 0.111 0.377 0.236
Sr 0.400 0.138 0.766
Sr 0.067 0.299 0.602
Sr 0.447 0.217 0.402
Sr 0.533 0.306 0.090
Sr 0.967 0.199 0.915
Br 0.257 0.414 0.448
Br 0.250 0.083 0.554
Br 0.035 0.002 0.279
Br 0.334 0.807 0.379
Br 0.270 0.909 0.922
Br 0.230 0.591 0.077
Br 0.796 0.941 0.461
Br 0.981 0.004 0.718
Br 0.692 0.209 0.624
Br 0.811 0.292 0.375
Br 0.767 0.405 0.920
Br 0.737 0.099 0.078
Cl 0.911 0.543 0.201
Cl 0.161 0.177 0.087
Cl 0.585 0.958 0.799
Cl 0.341 0.326 0.914
Cl 0.465 0.498 0.721
Cl 0.155 0.673 0.617
Cl 0.700 0.558 0.540
Cl 0.400 0.045 0.200
Cl 0.665 0.671 0.086
Cl 0.103 0.458 0.801
Cl 0.835 0.828 0.910
Cl 0.520 0.495 0.281
Ba has 9 Br/Cl at 3.04–3.51 Å; Sr has 8 or 9 Br/Cl at 2.87–3.70 Å (uncounted ones from 3.74).
By those neighbours, the Ba polyhedra share corners, edges and faces with one another and form sheets; the Sr polyhedra share corners, edges and faces with one another and form a three-dimensional network. All the bonds between cations and anions together form a three-dimensional network.
Volume 28.58 Å³/atom. Energy +26.0 meV/atom above DFT's lowest, where the learned potential had +25.9 above its own lowest of these.
On the final k-mesh, 3×3×2, the largest force is 0.005 eV/Å.
The gap is 4.74 eV, and direct.
The valence top lies at k = (0.000, 0.000, 0.000) in the calculated cell's axes, and is 93% Br p and 5% Cl p. Its inverse masses along x, y and z are 0.91, 0.22 and 0.09 per electron mass.
The conduction bottom lies at k = (0.000, 0.000, 0.000) in the calculated cell's axes, and is 54% Sr d, 26% Ba d, 9% Br d and 4% Br p. Its inverse masses along x, y and z are 1.50, 1.56 and 1.34 per electron mass.
The relaxation and the bands in r²SCAN+rVV10 took 17.77 CPU core-hours.
In our DFT code, on that code's own k-mesh, r²SCAN without rVV10 gives a gap of 4.79 eV and the hybrid with 30.0% exact exchange 6.81 eV. That share is 1/ε∞, with ε∞ = 3.34 from r²SCAN's linear response for F1-1, since this one's own ε∞ wasn't calculated. Adding the shift gives 6.76 eV.

F2-446, an ordering of polymorph F2, has 36 atoms in the cell that was calculated.
Relaxed:
P1; a 9.227, b 9.228, c 14.673, α 80.6, β 71.8, γ 60.0
Ba 0.701 0.758 0.585
Ba 0.862 0.262 0.750
Ba 0.792 0.754 0.914
Ba 0.364 0.268 0.756
Sr 0.804 0.242 0.418
Sr 0.280 0.766 0.921
Sr 0.220 0.227 0.080
Sr 0.625 0.746 0.249
Sr 0.294 0.233 0.414
Sr 0.205 0.765 0.582
Sr 0.723 0.225 0.082
Sr 0.128 0.745 0.253
Br 0.837 0.368 0.207
Br 0.218 0.028 0.284
Br 0.918 0.532 0.384
Br 0.279 0.970 0.713
Br 0.018 0.639 0.082
Br 0.481 0.357 0.926
Br 0.530 0.153 0.539
Br 0.339 0.366 0.208
Br 0.724 0.019 0.286
Br 0.414 0.536 0.386
Br 0.083 0.474 0.618
Br 0.511 0.639 0.083
Cl 0.032 0.146 0.540
Cl 0.462 0.857 0.452
Cl 0.644 0.634 0.797
Cl 0.918 0.011 0.913
Cl 0.585 0.988 0.092
Cl 0.585 0.470 0.610
Cl 0.977 0.859 0.455
Cl 0.174 0.645 0.787
Cl 0.409 0.007 0.913
Cl 0.086 0.985 0.092
Cl 0.785 0.971 0.713
Cl 0.992 0.354 0.918
Ba has 9 Br/Cl at 3.01–3.46 Å; Sr has 9 Br/Cl at 2.90–3.50 Å.
By those neighbours, the Ba polyhedra share corners, edges and faces with one another and form sheets; the Sr polyhedra share corners, edges and faces with one another and form a three-dimensional network. All the bonds between cations and anions together form a three-dimensional network.
Volume 28.56 Å³/atom. Energy +28.2 meV/atom above DFT's lowest, where the learned potential had +28.0 above its own lowest of these.
On the final k-mesh, 3×3×2, the largest force is 0.038 eV/Å.
The gap is 4.80 eV, and direct.
The valence top lies at k = (0.000, 0.000, 0.000) in the calculated cell's axes, and is 86% Br p and 11% Cl p. Its inverse masses along x, y and z are 0.89, 0.36 and 0.14 per electron mass.
The conduction bottom lies at k = (0.000, 0.000, 0.000) in the calculated cell's axes, and is 43% Sr d, 36% Ba d, 8% Br d and 3% Cl s. Its inverse masses along x, y and z are 1.55, 1.68 and 1.26 per electron mass.
The relaxation and the bands in r²SCAN+rVV10 took 1120 s on 60 CPU cores (Intel(R) Xeon(R) Processor).
In our DFT code, on that code's own k-mesh, r²SCAN without rVV10 gives a gap of 4.85 eV and the hybrid with 30.0% exact exchange 6.89 eV. That share is 1/ε∞, with ε∞ = 3.34 from r²SCAN's linear response for F1-1, since this one's own ε∞ wasn't calculated. Adding the shift gives 6.83 eV.
